# The vibrations of KRb3Ca6Au2F18

The nominal charges in KRb3Ca6Au2F18 are K +1, Rb +1, Ca +2, Au +1 and F -1. These are the harmonic vibrations of its low states, in a learned interatomic potential.

## S1, at 0.0 meV/atom

Harmonic phonons, in a supercell of 180 atoms: the mean frequency is 6.68 THz and the highest 16.73 THz.
This small supercell only interpolates most wave vectors, so imaginary modes in it are weak evidence of instability. They came out at q = (0.5, 0, 0), 0.76i THz (its cell is too large to follow); q = (0.5, 0.5, 0), 0.69i THz (its cell is too large to follow).
The zero-point energy is 41.5 meV/atom. The vibrational free energy is -5.5 meV/atom at 300 K and -284.7 at 900 K, with entropies of 3.57 and 6.71 k per atom.

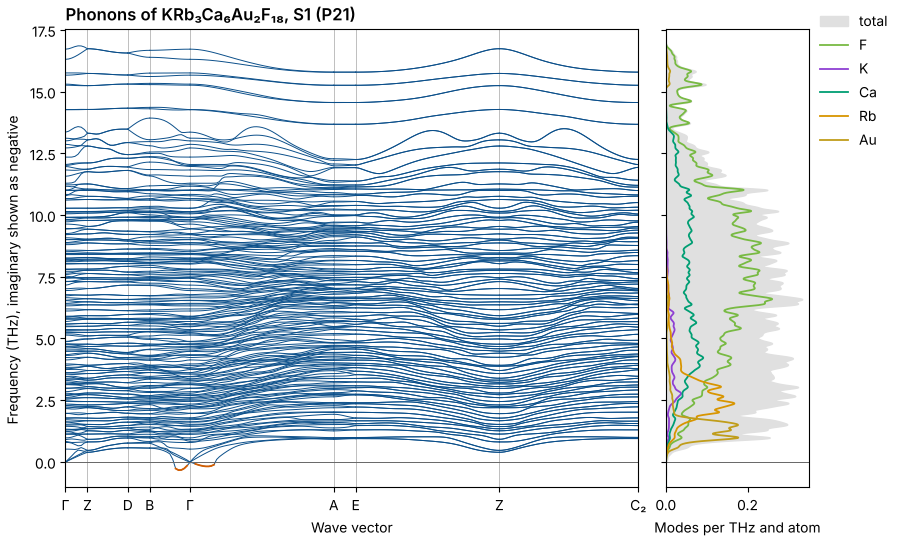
The phonon dispersion of S1, the lowest state, and its density of states by element, from finite displacements in a supercell of 1440 atoms in the learned potential, with no splitting of longitudinal and transverse optical modes at Γ. A branch dips to 0.34i THz, but only where it is interpolated: at the wave vectors that the supercell holds, none is imaginary. The search's smaller supercell had given 0.76i THz at q = (0.5, 0, 0), which this one doesn't bear out. The top tenth of the frequency range, which ends near 16.9 THz, is 86% F by kinetic energy, and the lowest 15% of the modes are 37% Au, 31% Rb and 20% F.

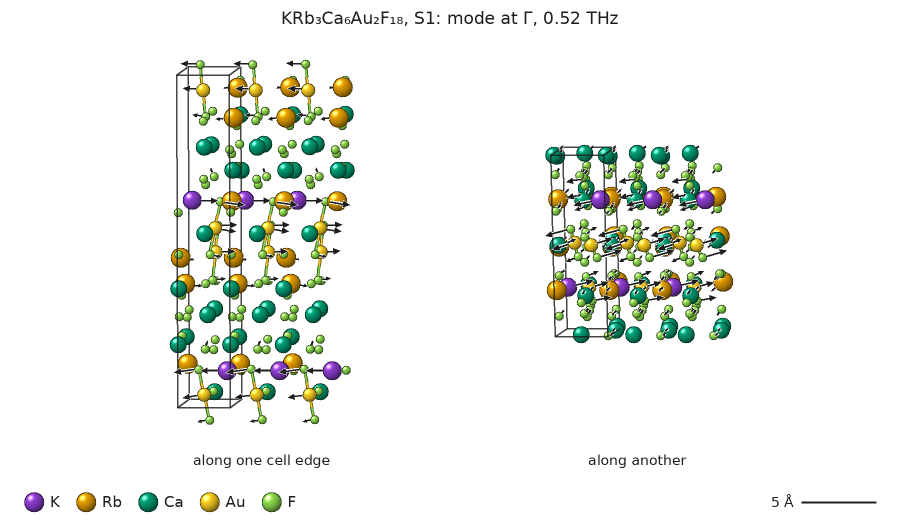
The lowest optical mode at Γ, in S1: 0.52 THz (17 cm⁻¹). By kinetic energy it is 63% Au and 16% F. The arrows give the atoms' displacements, much enlarged and seen along two edges of the cell. Those under 15% of the largest are left out.

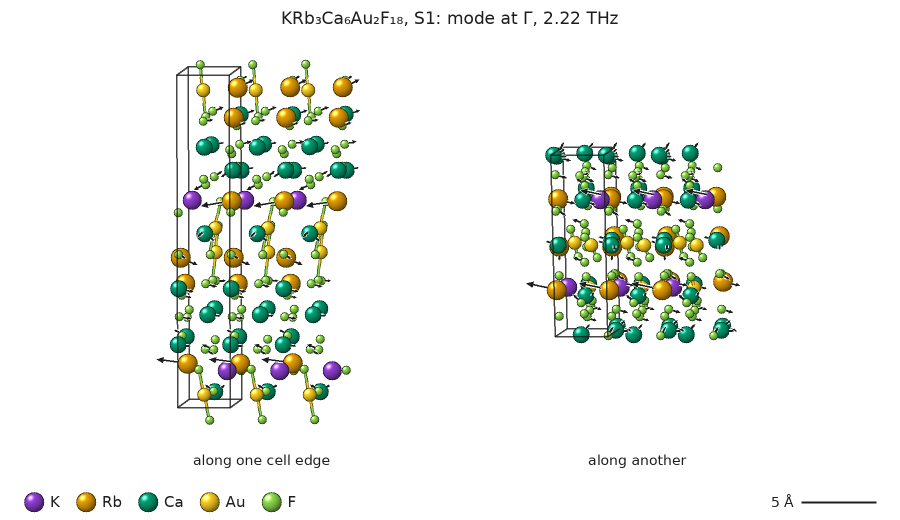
The mode at Γ in which Rb carries most of the motion, in S1: 2.22 THz (74 cm⁻¹). By kinetic energy it is 70% Rb, 16% F and 12% Ca. The arrows give the atoms' displacements, much enlarged and seen along two edges of the cell. Those under 15% of the largest are left out.

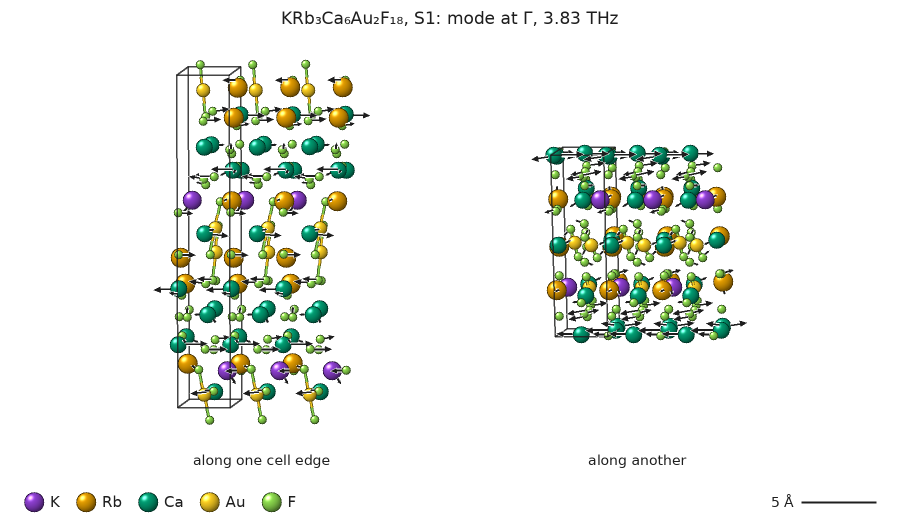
The mode at Γ in which Ca carries most of the motion, in S1: 3.83 THz (128 cm⁻¹). By kinetic energy it is 56% Ca and 36% F. The arrows give the atoms' displacements, much enlarged and seen along two edges of the cell. Those under 15% of the largest are left out.

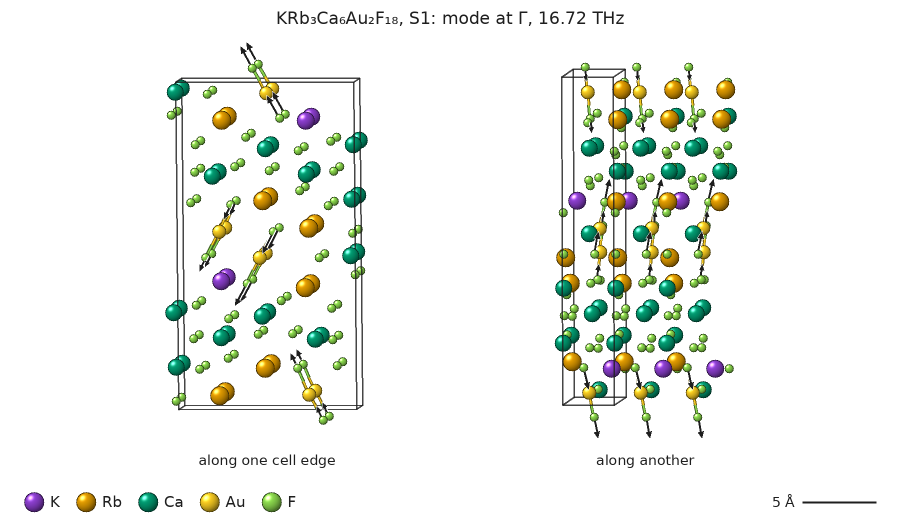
The highest mode at Γ, in S1: 16.72 THz (558 cm⁻¹). By kinetic energy it is 85% F and 13% Au. The arrows give the atoms' displacements, much enlarged and seen along two edges of the cell. Those under 15% of the largest are left out.

## S5, at +0.4 meV/atom

Harmonic phonons, in a supercell of 180 atoms: the mean frequency is 6.69 THz and the highest 17.51 THz.
This small supercell only interpolates most wave vectors, so imaginary modes in it are weak evidence of instability. They came out at q = (0.5, 0, 0), 0.48i THz (its cell is too large to follow); q = (0.5, 0.5, 0), 0.45i THz (its cell is too large to follow).
The zero-point energy is 41.5 meV/atom. The vibrational free energy is -5.0 meV/atom at 300 K and -283.2 at 900 K, with entropies of 3.55 and 6.69 k per atom.

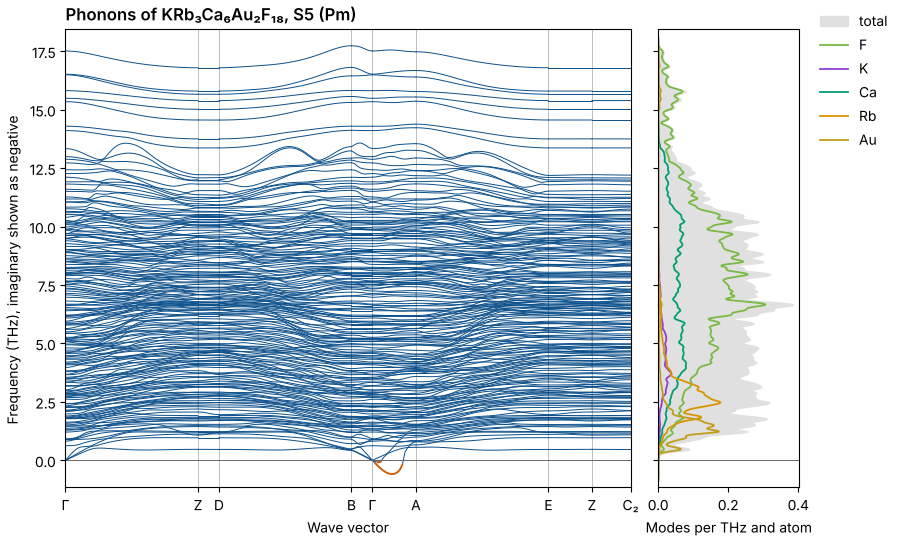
The phonon dispersion of S5, at +0.4 meV/atom, and its density of states by element, from finite displacements in a supercell of 1440 atoms in the learned potential, with no splitting of longitudinal and transverse optical modes at Γ. A branch dips to 0.59i THz, but only where it is interpolated: at the wave vectors that the supercell holds, none is imaginary. The search's smaller supercell had given 0.48i THz at q = (0.5, 0, 0), which this one doesn't bear out. The top tenth of the frequency range, which ends near 17.7 THz, is 89% F by kinetic energy, and the lowest 15% of the modes are 38% Au, 30% Rb and 22% F.

## S18, at +1.3 meV/atom

Harmonic phonons, in a supercell of 180 atoms: the mean frequency is 6.69 THz and the highest 17.56 THz.
This small supercell only interpolates most wave vectors, so imaginary modes in it are weak evidence of instability. They came out at q = (0.5, 0, 0), 0.68i THz (its cell is too large to follow); q = (0.5, 0.5, 0), 0.66i THz (its cell is too large to follow).
The zero-point energy is 41.5 meV/atom. The vibrational free energy is -5.2 meV/atom at 300 K and -283.6 at 900 K, with entropies of 3.56 and 6.70 k per atom.

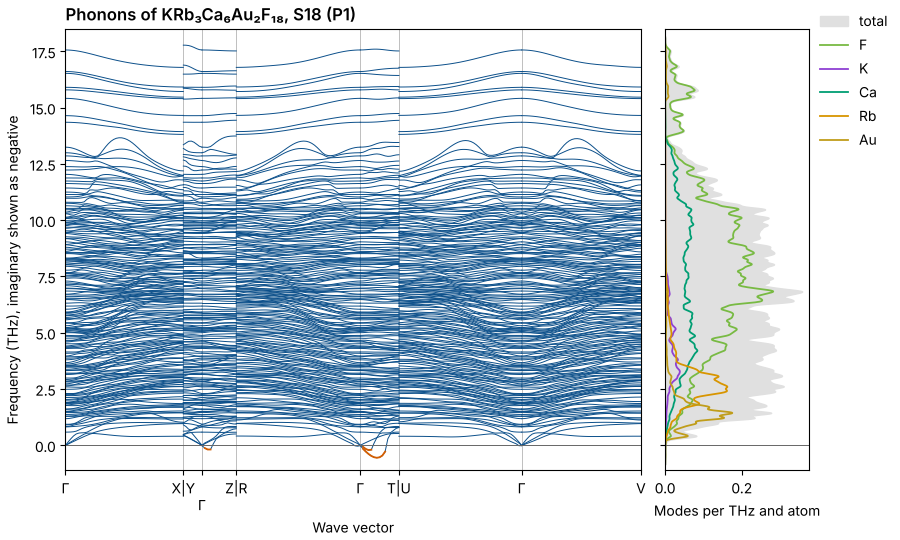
The phonon dispersion of S18, at +1.3 meV/atom, and its density of states by element, from finite displacements in a supercell of 1440 atoms in the learned potential, with no splitting of longitudinal and transverse optical modes at Γ. A branch dips to 0.56i THz, but only where it is interpolated: at the wave vectors that the supercell holds, none is imaginary. The search's smaller supercell had given 0.68i THz at q = (0.5, 0, 0), which this one doesn't bear out. The top tenth of the frequency range, which ends near 17.8 THz, is 88% F by kinetic energy, and the lowest 15% of the modes are 37% Au, 30% Rb and 22% F.
